# Adsorption of small molecules: HgXe2F6, polymorph S1

The nominal charges in HgXe2F6 are Hg +2, Xe +2 and F -1.

## Set-up

The slabs are cut from polymorph S1, as DFT relaxed it. Its indices are those of the surface energies.

The adsorption energy is E = E_both − E_slab − E_molecule, which is negative where the molecule binds. It bears on how the crystal takes to air, and on its use as a sensor or a catalyst.

The face is (001), on its best cut. It is in a slab of 216 atoms whose surface cell is 7.97 by 8.38 Å at 90.0°, with one molecule in it. The sites are searched in PET-MAD, an open machine-learned potential trained on r²SCAN, with the D3 dispersion correction added. In each try the molecule is turned at random, lowered at a random place until it touches, and relaxed together with 12 of the slab's atoms. Those over 4 Å under the top are held. Water is also started split, as OH and H. A molecule counts as split if its own bonds have changed. After each try the molecule is taken away and the face relaxed again. If that lies over 0.05 eV under the clean face, the molecule has also set off a change of the face, and E_slab is the changed face's energy. A try doesn't count if it gains over 6 eV, if it only swaps an H with the slab, or if the molecule or a piece of it ends over 4.5 Å from the slab.

## The search

PET-MAD returned −531.4459 eV for the clean slab, and the following for the molecules alone.

| Molecule | Energy (eV) | Bonds (Å) |
| --- | --- | --- |
| H₂O | −15.3019 | O–H 0.96, O–H 0.96 |
| CO₂ | −24.7570 | C–O 1.16, C–O 1.16 |
| CO | −16.0395 | O–C 1.13 |
| NH₃ | −20.7768 | N–H 1.01, N–H 1.01, N–H 1.01 |

### H₂O

The contacts are the shortest distance from each of the molecule's elements to the slab, and name the molecule's atom first. The height is its mean above the face's outermost atom.

| Started | Ended | Energy (eV) | E_slab (eV) | Adsorption energy (eV) | Its bonds (Å) | Closest contacts (Å) | Height (Å) | Face's largest move (Å) | Counts |
| --- | --- | --- | --- | --- | --- | --- | --- | --- | --- |
| whole | whole | −547.5488 | −531.4459 | −0.801 | O–H 0.96, O–H 0.96 | H–F 2.04, O–F 2.81 | 0.03 | 0.47 | yes |
| whole | whole | −547.5478 | −531.4459 | −0.800 | O–H 0.96, O–H 0.96 | H–F 2.03, O–F 2.82 | 0.02 | 0.43 | yes |
| whole | whole | −547.5439 | −531.4459 | −0.796 | O–H 0.96, O–H 0.96 | H–F 2.01, O–F 2.79 | 0.03 | 0.36 | yes |
| split | whole | −547.5072 | −531.4459 | −0.759 | O–H 0.96, O–H 0.97 | H–F 1.96, O–F 2.80 | 0.02 | 0.36 | yes, though still falling |
| split | split | −547.2808 | −531.4459 | −0.533 | O–H 0.97 | H–F 0.94, O–F 1.42 | −2.84 | 4.09 | yes |
| whole | whole | −547.1445 | −531.4459 | −0.397 | O–H 0.96, O–H 0.96 | H–F 2.84, O–F 3.37 | 2.83 | 0.38 | yes |
| whole | whole | −547.1425 | −531.4459 | −0.395 | O–H 0.96, O–H 0.96 | H–F 2.12, O–F 3.05 | 2.06 | 0.32 | yes |
| whole | whole | −547.1372 | −531.4459 | −0.389 | O–H 0.96, O–H 0.96 | H–F 2.25, O–F 3.20 | 2.10 | 0.35 | yes |
| whole | whole | −547.1221 | −531.4459 | −0.374 | O–H 0.96, O–H 0.96 | H–F 2.83, O–F 3.51 | 3.02 | 0.45 | yes |
| split | split | −546.9684 | −531.4459 | −0.221 | O–H 0.97 | H–F 0.94, O–F 1.42 | −2.21 | 4.35 | yes |
| split | split | −545.3660 | −531.4459 | 1.382 | O–H 1.04 | H–F 0.96, O–Xe 1.94 | −1.91 | 1.15 | yes, though still falling |
| split | split | −545.3635 | −531.4459 | 1.384 | O–H 0.95 | H–F 1.04, O–Xe 2.04 | −0.50 | 2.41 | yes, though still falling |
| split | split | −545.3509 | −531.4459 | 1.397 | O–H 1.00 | H–F 0.97, O–Xe 2.01 | −1.68 | 2.89 | yes |
| split | split | −545.0922 | −531.4459 | 1.656 | O–H 0.97 | H–F 0.98, O–Xe 2.22 | −1.00 | 0.95 | yes |

### CO₂

| Started | Ended | Energy (eV) | E_slab (eV) | Adsorption energy (eV) | Its bonds (Å) | Closest contacts (Å) | Height (Å) | Face's largest move (Å) | Counts |
| --- | --- | --- | --- | --- | --- | --- | --- | --- | --- |
| whole | whole | −557.0058 | −531.4459 | −0.803 | C–O 1.15, C–O 1.16 | O–F 2.95, C–F 2.98 | 0.84 | 0.43 | yes |
| whole | whole | −557.0056 | −531.4459 | −0.803 | C–O 1.15, C–O 1.16 | O–F 2.94, C–F 2.98 | 0.84 | 0.40 | yes |
| whole | whole | −557.0038 | −531.4459 | −0.801 | C–O 1.15, C–O 1.16 | C–F 2.90, O–F 2.93 | 0.85 | 0.33 | yes |
| whole | whole | −557.0032 | −531.4459 | −0.800 | C–O 1.15, C–O 1.16 | O–F 2.95, C–F 2.95 | 0.85 | 0.30 | yes |
| whole | whole | −557.0001 | −531.4459 | −0.797 | C–O 1.15, C–O 1.16 | C–F 2.88, O–F 2.94 | 0.85 | 0.29 | yes |
| whole | whole | −556.6906 | −531.4459 | −0.488 | C–O 1.16, C–O 1.16 | C–F 2.75, O–F 2.93 | 1.70 | 0.42 | yes |
| whole | whole | −556.5807 | −531.4459 | −0.378 | C–O 1.16, C–O 1.16 | C–F 2.73, O–F 2.98 | 2.67 | 0.34 | yes |

### CO

| Started | Ended | Energy (eV) | E_slab (eV) | Adsorption energy (eV) | Its bonds (Å) | Closest contacts (Å) | Height (Å) | Face's largest move (Å) | Counts |
| --- | --- | --- | --- | --- | --- | --- | --- | --- | --- |
| whole | whole | −547.8925 | −531.4459 | −0.407 | O–C 1.13 | C–F 3.00, O–F 3.31 | 1.03 | 0.32 | yes |
| whole | whole | −547.8846 | −531.4459 | −0.399 | O–C 1.13 | O–F 2.97, C–F 3.06 | 0.66 | 0.40 | yes |
| whole | whole | −547.8825 | −531.4459 | −0.397 | O–C 1.13 | O–F 2.97, C–F 3.07 | 0.63 | 0.39 | yes |
| whole | whole | −547.8818 | −531.4459 | −0.396 | O–C 1.13 | O–F 2.93, C–F 3.09 | 0.58 | 0.27 | yes |
| whole | whole | −547.7587 | −531.4459 | −0.273 | O–C 1.12 | C–F 3.15, O–F 3.16 | 2.23 | 0.24 | yes |
| whole | whole | −547.7257 | −531.4459 | −0.240 | O–C 1.12 | O–F 2.85, C–F 3.06 | 2.77 | 0.27 | yes |
| whole | whole | −547.7238 | −531.4459 | −0.238 | O–C 1.12 | O–F 2.88, C–F 2.91 | 2.83 | 0.04 | yes |

### NH₃

| Started | Ended | Energy (eV) | E_slab (eV) | Adsorption energy (eV) | Its bonds (Å) | Closest contacts (Å) | Height (Å) | Face's largest move (Å) | Counts |
| --- | --- | --- | --- | --- | --- | --- | --- | --- | --- |
| whole | whole | −553.1245 | −531.4459 | −0.902 | N–H 1.01, N–H 1.01, N–H 1.01 | H–F 2.20, N–F 2.98 | 0.33 | 0.25 | yes |
| whole | whole | −553.1245 | −531.4459 | −0.902 | N–H 1.01, N–H 1.01, N–H 1.02 | H–F 2.23, N–F 3.00 | 0.34 | 0.48 | yes |
| whole | whole | −553.1236 | −531.4459 | −0.901 | N–H 1.01, N–H 1.01, N–H 1.01 | H–F 2.21, N–F 2.96 | 0.35 | 0.28 | yes |
| whole | whole | −552.8875 | −531.4459 | −0.665 | N–H 1.00, N–H 1.01, N–H 1.01 | H–F 2.23, N–F 3.10 | 1.01 | 0.39 | yes |
| whole | whole | −552.7153 | −531.4459 | −0.493 | N–H 1.01, N–H 1.01, N–H 1.01 | H–F 2.50, N–F 3.49 | 3.22 | 0.43 | yes |
| whole | whole | −552.6781 | −531.4459 | −0.455 | N–H 1.01, N–H 1.01, N–H 1.01 | H–F 2.34, N–F 3.09 | 2.44 | 0.40 | yes |
| whole | whole | −552.6425 | −531.4459 | −0.420 | N–H 1.01, N–H 1.01, N–H 1.01 | H–F 2.46, N–F 2.86 | 3.01 | 0.19 | yes |

For the most strongly bound try, NH₃, E = −553.1245 − (−531.4459) − (−20.7768) = −0.902 eV. The whole search took 15 minutes on a machine with 60 CPU cores.

## Result

| Molecule | PET-MAD (eV) | Closest contacts (Å) |
| --- | --- | --- |
| NH₃ | −0.90 | H–F 2.20, N–F 2.98 |
| CO₂ | −0.80 | O–F 2.95, C–F 2.98 |
| H₂O | −0.80 | H–F 2.04, O–F 2.81 |
| H₂O, split | −0.53 | H–F 0.94, O–F 1.42 |
| CO | −0.41 | C–F 3.00, O–F 3.31 |

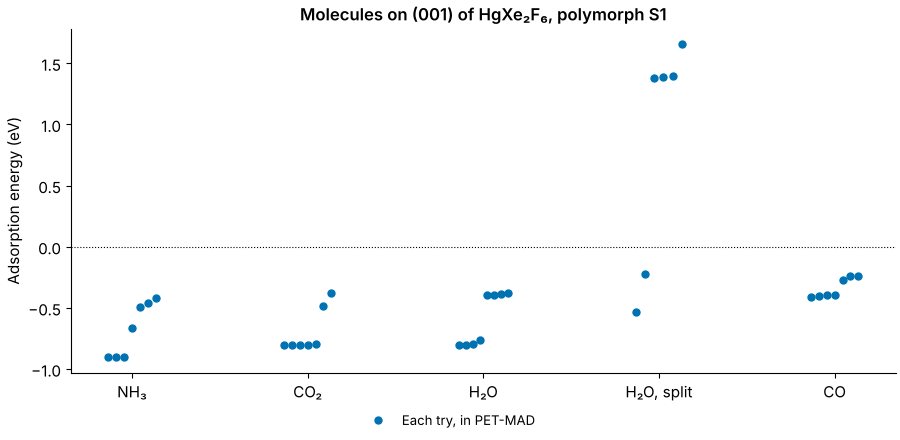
The adsorption energy at the end of each try that counts. Below zero the molecule is bound.

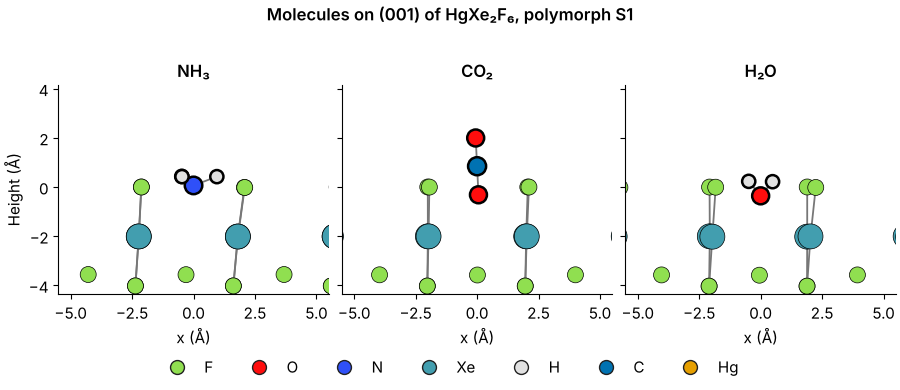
The geometries of the most strongly bound molecules in PET-MAD, seen along y, with a slice of the slab 7.2 Å deep. The molecule's atoms have heavy outlines and are drawn in front, and heights are from the face's outermost atom, which can lie outside the slice.

## Limits

These are static energies at 0 K for one molecule in each cell, with no zero-point energy or entropy. No barrier to splitting was calculated, and a search from random starts can miss the lowest site. Molecules with a spin, such as O₂, were left out, as PET-MAD has none. CO₂ was only started straight, and its lowest try stayed nearly so. Bent and bonded to the face, it might bind far more strongly. Under H₂O, split, an atom of the face moves 4.1 Å. Spin–orbit coupling is left out, though it is strong in Hg. No try has a value in DFT, so these have no error bar.

## Warnings and later runs

These are from the report's output for this calculation, and apply here too.

PET-MAD usually overbinds CO₂. On other faces, DFT bound it more weakly in 95% of 257 checks, by a median of 0.15 eV, or 28%.
